# The statistical mechanics of TlPPo3

The nominal charges in TlPPo3 are Tl +1, P +5 and Po -2. This works out the orderings within each of its polymorphs, which polymorph is lowest at each temperature, and whether it would split into other compounds. These energies come from the open learned potential PET-MAD (pet-mad-s v1.6.0), an open potential that learned r²SCAN, not from DFT, and are for static structures at zero pressure. Heights are in meV per atom above the lowest state that the search found. A structure is given by its space group, its conventional cell in Å and degrees, and one atom of each site, with its Wyckoff position and fractional coordinates. Wave vectors and meshes refer to the primitive cell that was calculated, which isn't always the one printed. An atom's neighbours are those within 1.2 times the distance of its nearest, with each distance scaled by the two atoms' covalent radii, and any within the sum of those radii.

## Exchanges

The energy in eV to exchange two atoms and relax, from the cheapest to the dearest exchange tried:
In S1, in a cell of 40 atoms: P with Tl, 1.82 to 2.55.
In S2, in a cell of 40 atoms: P with Tl, 1.79 to 2.60.
In S3, in a cell of 40 atoms: P with Tl, 2.22 to 2.85.
In S4, in a cell of 40 atoms: P with Tl, 1.41 to 2.67.
In S5, in a cell of 40 atoms: P with Tl, 1.40 to 3.04.
In S6, in a cell of 40 atoms: P with Tl, 1.57 to 2.57.
In S7, in a cell of 40 atoms: P with Tl, 1.45 to 2.91.
In S8, in a cell of 40 atoms: P with Tl, 1.31 to 2.76.
In S9, in a cell of 40 atoms: P with Tl, 1.42 to 2.80.
In S10, in a cell of 40 atoms: P with Tl, 1.68 to 2.98.
In S11, in a cell of 40 atoms: P with Tl, 1.85 to 2.68.
In S12, in a cell of 40 atoms: P with Tl, 1.44 to 2.75.

## Competing phases

52 phases of these elements were relaxed in the same potential. They are known or predicted structures, some with an element swapped. The lowest mixture of them with the composition TlPPo3, by shares of the atoms, with formation energies in eV per atom:
0.2000 of P (Pc), -0.0001
0.4000 of Po (C2), 0.0000
0.4000 of TlPo (Cc), -0.2309
The mixture's formation energy is -0.0924 and that of the lowest state of TlPPo3 is -0.0459 eV per atom, so the crystal lies 46.5 meV/atom above the mixture at 0 K, without zero-point energy. At 0 K in this potential, TlPPo3 is unstable against decomposition into P, Po and TlPo. A competing phase that the list lacks would raise that height.

Other phases, with the space group that each started in, its formation energy in eV per atom and its height in meV per atom above that mixture's plane:
TlPo (P42/nmc) -0.231, 0
Po (C2/m) 0.000, 0
TlP15 (P-1) -0.026, +3
P (P-1) 0.004, +4
Tl2Po3 (Cc) -0.178, +7
P (Cmce) 0.008, +8
Po (Pm-3m) 0.011, +11
Tl5Po3 (I4/mcm) -0.276, +12
Po (R-3m) 0.013, +13
Tl2Po5 (C2/m) -0.115, +17
TlP5 (Pmc21) -0.047, +30
TlPo3 (Pmmn) -0.085, +31
TlPo (I4/mcm) -0.195, +36
Tl2Po3 (C2/c) -0.148, +37
TlPo2 (Cmcm) -0.116, +38
TlPo (P21/m) -0.192, +39
Tl2Po (P3) -0.265, +43
P (Pmna) 0.044, +44
Tl3Po2 (P-3m1) -0.227, +50
Tl2Po (P63/mmc) -0.253, +54
Tl2Po5 (P212121) -0.076, +56
Tl4Po3 (C2/m) -0.206, +58
Tl2Po (I4/mmm) -0.247, +61
Tl4Po3 (P21/c) -0.203, +61
Tl7Po5 (C2/m) -0.199, +71
Tl9Po4 (I4/m) -0.239, +81
Tl7Po3 (C2/m) -0.232, +91
Tl3P11 (Cm) -0.003, +96
TlP2 (P21/c) -0.056, +98
Tl5Po2 (Cccm) -0.208, +122
TlP2 (C2/m) -0.020, +134
Tl3Po (Pm-3m) -0.205, +142
Tl8Po3 (C2/m) -0.193, +143
Tl3Po (P63/mmc) -0.190, +156
Tl7Po2 (Im-3m) -0.157, +202
Tl4Po (C2/m) -0.125, +244
Tl13Po3 (Amm2) -0.114, +261
Tl5Po (C2/m) -0.104, +281
Tl7Po (Fm-3m) -0.084, +320
Tl6Po (R-3m) -0.072, +324
Tl13Po2 (P-1) -0.071, +329
Tl7Po (I4/mmm) -0.073, +331
Tl8Po (I4/mmm) -0.057, +353
Tl8Po (I4/mmm) -0.054, +357
Tl15Po (P-6m2) -0.029, +404
Tl (Im-3m) 0.000, +462
Tl (Fm-3m) 0.002, +463
Tl (P63/mmc) 0.005, +467
Tl (P63/mmc) 0.008, +470

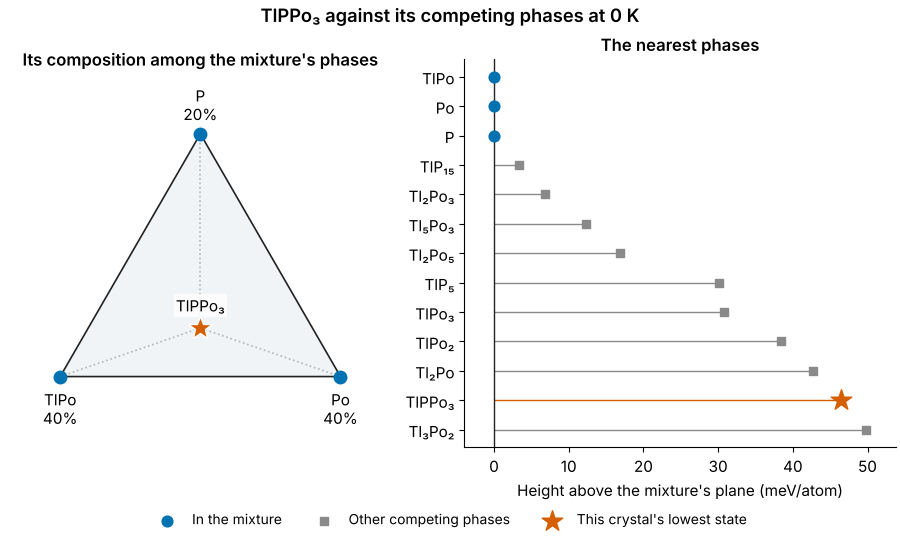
At 0 K the lowest state of TlPPo3 lies 46.5 meV/atom above the lowest mixture of the competing phases that were tried, which by shares of the atoms is 40% TlPo, 40% Po and 20% P. On the right, the lowest form of each nearby phase is set against a plane through the mixture's energies.

## The polymorphs against temperature

A polymorph is one ordered structure, or one framework with all its orderings, and states of nearly the same structure count as one. Its free energy is its static energy, with the free energy of its own orderings if it has any, plus harmonic vibrations, which for a framework are interpolated between those of up to three orderings. The symmetry copies of a framework's lowest ordering don't count as entropy in it. Polymorphs don't mix: at each temperature the crystal takes the one of lowest free energy. The harmonic estimate flatters floppy frameworks, above all when hot, and knows nothing of melting. Orderings are worked out for only a few frameworks at most, so any other polymorph has no entropy of mixing, and its free energy is an upper bound.

The polymorphs in order of free energy at 300 K, with the space group (at a tolerance of its own, so it can differ from the other tables') and the volume in Å³/atom of the lowest state, and the energy in meV per atom above the products: static, and then the free energy at 100, 300, 600 and 900 K:
S4, P1, 35.72: +46.9; +45.4, +49.0, +55.3, +61.9
S9, P1, 35.71: +47.4; +45.9, +49.5, +55.8, +62.3
S10, P1, 35.71: +47.6; +46.1, +49.8, +56.3, +63.1
S5, P1, 35.77: +47.0; +45.7, +49.9, +57.0, +64.4
S8, P1, 35.71: +47.3; +46.0, +49.9, +56.8, +63.9
S12, P1, 35.71: +47.9; +46.5, +50.3, +56.9, +63.7
S7, P1, 35.75: +47.2; +46.0, +50.3, +57.5, +65.1
S6, P1, 35.91: +47.0; +45.9, +50.5, +58.2, +66.2
S14, P1, 35.71: +48.9; +47.2, +50.5, +56.4, +62.5
S2, P1, 35.38: +46.5; +45.8, +51.1, +59.8, +68.9
S1, P1, 35.35: +46.5; +45.9, +51.4, +60.5, +69.9
S3, P1, 35.31: +46.8; +46.3, +51.9, +61.2, +70.8
S13, P1, 35.68: +48.8; +47.7, +52.0, +59.3, +67.0
S15, P1, 35.68: +49.6; +48.2, +52.1, +58.8, +65.8
S11, P1, 35.39: +47.6; +47.0, +52.6, +61.8, +71.3
S36, P1, 35.75: +52.5; +50.9, +54.1, +59.6, +65.5 (its lowest state is S32)
S39, P1, 35.80: +53.2; +51.3, +54.1, +59.3, +64.8
S70, P1, 35.25: +57.1; +55.1, +57.9, +63.0, +68.3
S121, P1, 37.98: +64.5; +63.5, +67.6, +74.8, +82.2
S404, P1, 35.06: +76.6; +72.0, +69.8, +67.3, +65.0 (soft modes, so its free energy is rough)
S420, P1, 35.10: +77.5; +72.7, +70.2, +67.2, +64.5 (soft modes, so its free energy is rough)
S461, P1, 34.78: +79.8; +74.8, +71.8, +68.0, +64.5 (soft modes, so its free energy is rough)

Would TlPPo3 split into other compounds? At each temperature in K, its lowest polymorph, that polymorph's free energy in meV per atom above the products', so that it splits where this is positive, and the reaction:
0 (static): S1, +46.5; TlPPo3 → P + 2 Po + TlPo
100: S4, +45.4; TlPPo3 → P + 2 Po + TlPo
200: S4, +46.9; TlPPo3 → P + TlPo + 2 Po
300: S4, +49.0; TlPPo3 → P + TlPo + 2 Po
450: S4, +52.1; TlPPo3 → P + TlPo + 2 Po
600: S4, +55.3; 15 TlPPo3 → TlP15 + 14 TlPo + 31 Po
750: S4, +58.6; 15 TlPPo3 → TlP15 + 14 TlPo + 31 Po
900: S4, +61.9; 15 TlPPo3 → TlP15 + 14 TlPo + 31 Po
The gases considered don't include P4 vapour, so the hot rows may put the products too high, and the crystal too stable.

In this potential, at 100, 200, 300 and 450 K TlPPo3 is unstable, and would split into P, Po and TlPo; at 600, 750 and 900 K it is unstable, and would split into Po, TlP15 and TlPo. The products are the lowest mixture of the competing phases at each temperature, as ordered harmonic solids or ideal gases at 1 bar. There are no liquids, so a temperature at which a gas appears is rough. They form no solid solutions, which flatters a hot crystal. Nothing here says how fast it would split. Among the products at 0 K, Po and TlPo came from a known structure with an element swapped. At 300 K, the form of Po that is used had over 1% of imaginary modes in a small supercell, so the products' free energy is rough.

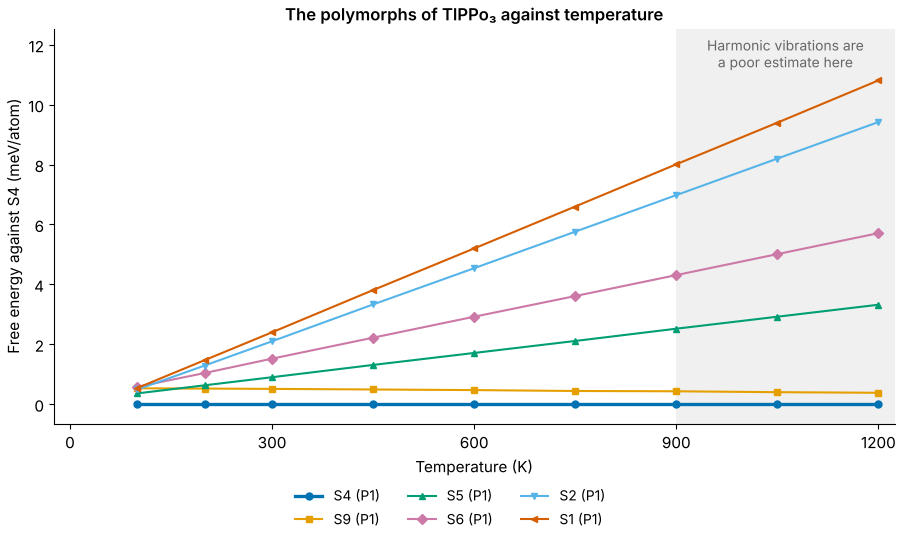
The free energies of the 6 polymorphs that come nearest to the lowest at some temperature up to 900 K, each with harmonic vibrations and any orderings of its own. The lowest is S4 from 100 to 900 K. The next is S9 at 300 K, 0.5 meV/atom higher, and S9 at 900 K, 0.4 meV/atom higher.

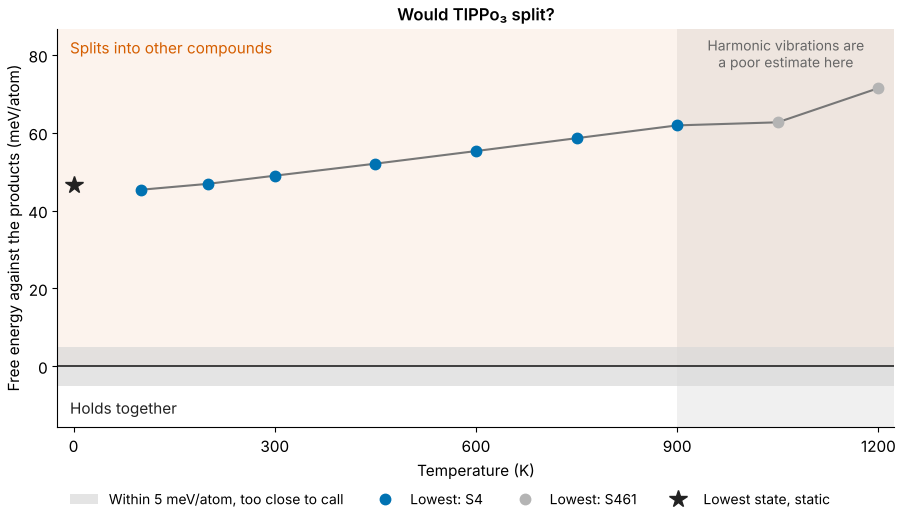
The free energy of the lowest polymorph against the lowest products at each temperature, in the learned potential with harmonic vibrations on both sides. It lies at +49.0 meV/atom at 300 K and +61.9 at 900 K. The products are P, Po and TlPo at 300 K, and Po, TlP15 and TlPo at 900 K. By 1200 K they are Po, TlPo and P2 gas. They form no solid solutions, and nothing is allowed to melt.
